# Powder patterns and thermal motion: LiGaPdI4, polymorph S1

DFT here is VASP in r²SCAN+rVV10.

The nominal charges in LiGaPdI4 are Li +1, Ga +1, Pd +2 and I -1.

The phonons here are calculated in the learned interatomic potential that was used for the structure search.

A powder pattern is how a laboratory would recognise the phase. The lines' places follow from the cell by Bragg's law, λ = 2d sin θ, and their strengths from the structure factor F = Σ f·exp(−2π² g·U·g)·exp(2πi g·r), summed over the atoms. Here g is the reciprocal vector of length 1/d, r an atom's place, U its tensor of mean square displacements, and f its scattering strength. For X-rays f starts at the atomic number and falls with sin θ/λ, and for neutrons it's a fixed length, which doesn't grow with the atomic number. Both come from standard tables for neutral, natural atoms. The wavelength is set to λ = 1.5406 Å (copper Kα₁) throughout.

Polymorph S1's values are those of ordering S1 (P4_322, 28 atoms) alone. It stands for 100% of the weight at 300 K, which is its own and that of any other orderings that weren't calculated and are assigned to it. It is periodic, so disorder among the sites isn't included.

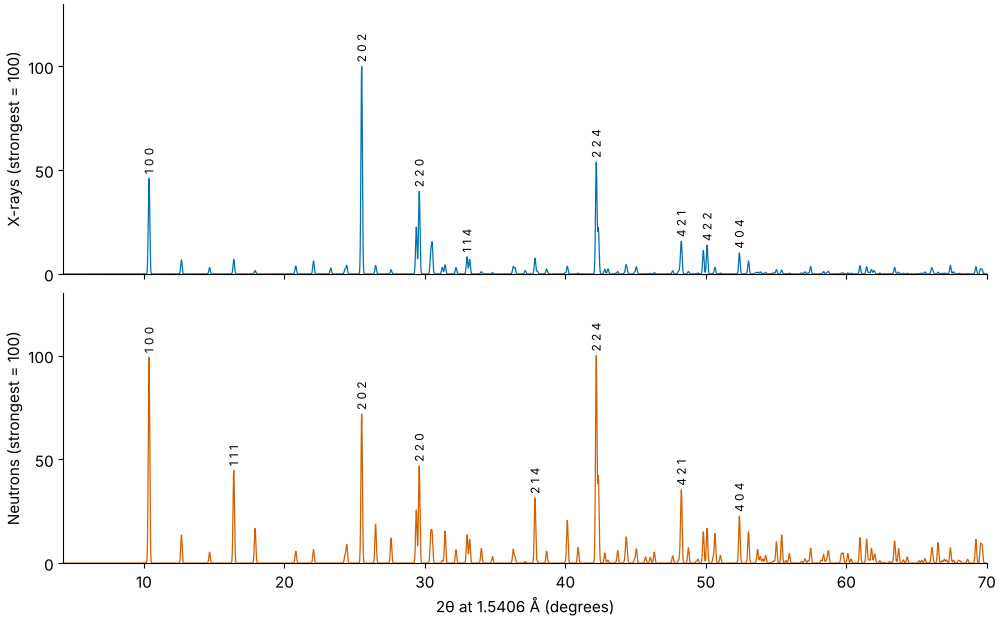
The calculated powder pattern of S1, for X-rays (top) and neutrons (bottom). Lines are given a full width of 0.12°, and some strong peaks are labelled, in the conventional cell of S1, by the reflection that adds the most at their top.

## Polymorph S1

DFT's static cell, in P4_322, has a = 8.467, b = 8.467 and c = 12.017 Å, with α = 90.0°, β = 90.0° and γ = 90.0°. The thermal strain comes from the learned potential's phonons in twelve strained cells. To first order it is the elastic compliance times Σ E·γ/V, where E is a mode's energy with its zero-point part, γ its Grüneisen tensor and V the volume. At 300 K that gives 0.74%, 0.74% and 1.08% along a, b and c. The cell then has a = 8.530, b = 8.530 and c = 12.146 Å, with α = 90.0°, β = 90.0° and γ = 90.0°, which is 2.6% larger in volume. The fractional coordinates are left as DFT's.

### Thermal motion

An atom of mass m has U = Σ E·e·e*/(m·ω²), averaged over the mesh's wave vectors and summed over the branches, where E is a mode's energy with its zero-point part and e the atom's part of its eigenvector. These come from the learned potential's harmonic phonons, on a mesh of 10×10×6. A finite mesh misses a little of the longest waves' motion. At 300 K the distinct sites have the following, in Å², with B = 8π²U for the mean.

| Element and Wyckoff letter | x | y | z | Least U | Middle | Greatest | Mean U | B |
| --- | --- | --- | --- | --- | --- | --- | --- | --- |
| Li b | 0.5000 | 0.7694 | 0.5000 | 0.0333 | 0.0358 | 0.0458 | 0.0383 | 3.02 |
| Ga a | 0.2658 | 0.0000 | 0.2500 | 0.0139 | 0.0182 | 0.0331 | 0.0217 | 1.71 |
| Pd c | 0.9675 | 0.0325 | 0.8750 | 0.0164 | 0.0175 | 0.0190 | 0.0176 | 1.39 |
| I d | 0.2389 | 0.5352 | 0.4990 | 0.0163 | 0.0197 | 0.0244 | 0.0201 | 1.59 |
| I d | 0.2703 | 0.0361 | 0.5146 | 0.0136 | 0.0183 | 0.0231 | 0.0183 | 1.45 |

| T (K) | Mean U of Li | Mean U of Ga | Mean U of Pd | Mean U of I |
| --- | --- | --- | --- | --- |
| 0 | 0.0124 | 0.0025 | 0.0019 | 0.0021 |
| 100 | 0.0172 | 0.0077 | 0.0062 | 0.0067 |
| 200 | 0.0271 | 0.0146 | 0.0118 | 0.0129 |
| 300 | 0.0383 | 0.0217 | 0.0176 | 0.0192 |
| 400 | 0.0500 | 0.0288 | 0.0234 | 0.0256 |
| 600 | 0.0737 | 0.0431 | 0.0350 | 0.0383 |
| 900 | 0.1098 | 0.0646 | 0.0525 | 0.0574 |

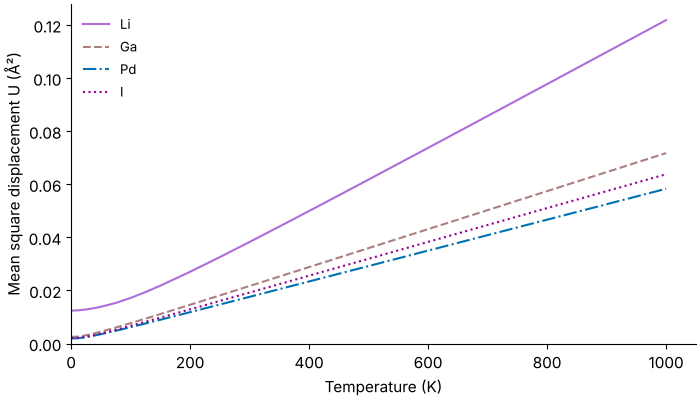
The harmonic mean square displacement along one direction in S1, averaged over directions and over each element's atoms. What remains at 0 K is zero-point motion.

### The strongest X-ray line, worked through

For 2 0 2, d = 3.4902 Å, so 2θ = 25.50° and sin θ/λ = 0.1433 per Å. Each element's sum is over its atoms in the calculated cell of 28, and holds their phases and thermal factors.

| Element | f (electrons) | Sum, real part | Imaginary part |
| --- | --- | --- | --- |
| Li | 1.93 | 3.704 | 0.000 |
| Ga | 27.03 | 3.824 | 0.000 |
| Pd | 40.76 | 0.002 | 0.000 |
| I | 46.17 | −14.455 | 0.000 |

Adding f times each sum gives |F| = 556.8 electrons. The line's strength is |F|² times the number of equivalent reflections, 8, times the Lorentz and polarisation factor (1 + cos²2θ)/(sin²θ·cos θ) = 38.2. Neutrons have the same form without the factor 1 + cos²2θ.

### Lines

From 2θ = 3.1° to 70°, 108 distinct reflections reach 1% of the strongest for X-rays or for neutrons. Reflections that overlap are listed apart.

| h k l | d (Å) | 2θ (°) | Equivalents | X-ray F (electrons) | X-ray strength (strongest = 100) | Neutron F (fm) | Neutron strength (strongest = 100) |
| --- | --- | --- | --- | --- | --- | --- | --- |
| 1 0 0 | 8.5296 | 10.36 | 4 | 212.3 | 46.1 | 38.1 | 99.7 |
| 1 0 1 | 6.9804 | 12.67 | 8 | 70.6 | 6.8 | 12.1 | 13.6 |
| 1 1 0 | 6.0313 | 14.68 | 4 | 77.7 | 3.0 | 12.4 | 5.3 |
| 1 1 1 | 5.4020 | 16.40 | 8 | 93.5 | 7.0 | 28.5 | 44.9 |
| 1 0 2 | 4.9473 | 17.91 | 8 | 49.4 | 1.6 | 19.0 | 16.8 |
| 2 0 0 | 4.2648 | 20.81 | 4 | 123.2 | 3.7 | 18.1 | 5.7 |
| 2 0 1 | 4.0240 | 22.07 | 8 | 119.7 | 6.3 | 14.6 | 6.6 |
| 2 1 0 | 3.8146 | 23.30 | 8 | 85.7 | 2.9 | 0.7 | 0.0 |
| 1 0 3 | 3.6577 | 24.31 | 8 | 79.4 | 2.2 | 12.4 | 3.9 |
| 2 1 1 | 3.6393 | 24.44 | 16 | 75.9 | 4.1 | 13.1 | 8.8 |
| 2 0 2 | 3.4902 | 25.50 | 8 | 556.8 | 100.0 | 55.5 | 72.2 |
| 1 1 3 | 3.3616 | 26.49 | 8 | 117.1 | 4.1 | 29.4 | 18.8 |
| 2 1 2 | 3.2302 | 27.59 | 16 | 61.2 | 2.0 | 17.3 | 12.1 |
| 0 0 4 | 3.0366 | 29.39 | 2 | 614.9 | 22.6 | 75.8 | 25.7 |
| 2 2 0 | 3.0157 | 29.60 | 4 | 581.8 | 39.8 | 73.0 | 47.1 |
| 2 0 3 | 2.9363 | 30.42 | 8 | 206.9 | 9.5 | 28.4 | 13.5 |
| 2 2 1 | 2.9268 | 30.52 | 8 | 251.0 | 13.9 | 28.2 | 13.2 |
| 1 0 4 | 2.8607 | 31.24 | 8 | 124.1 | 3.2 | 9.2 | 1.3 |
| 3 0 0 | 2.8432 | 31.44 | 4 | 206.6 | 4.4 | 44.4 | 15.5 |
| 2 1 3 | 2.7764 | 32.22 | 16 | 88.6 | 3.1 | 14.6 | 6.4 |
| 1 1 4 | 2.7122 | 33.00 | 8 | 211.0 | 8.3 | 30.9 | 13.7 |
| 3 1 0 | 2.6973 | 33.19 | 8 | 195.2 | 7.0 | 28.3 | 11.4 |
| 3 1 1 | 2.6332 | 34.02 | 16 | 55.7 | 1.1 | 16.1 | 7.0 |
| 3 0 2 | 2.5750 | 34.81 | 8 | 62.5 | 0.6 | 15.7 | 3.2 |
| 2 0 4 | 2.4736 | 36.29 | 8 | 152.7 | 3.5 | 23.5 | 6.7 |
| 3 1 2 | 2.4651 | 36.42 | 16 | 99.0 | 2.9 | 11.3 | 3.1 |
| 2 2 3 | 2.4185 | 37.14 | 8 | 107.7 | 1.7 | 8.2 | 0.8 |
| 2 1 4 | 2.3758 | 37.84 | 16 | 166.1 | 7.6 | 37.5 | 31.5 |
| 3 2 0 | 2.3657 | 38.01 | 8 | 101.8 | 1.4 | 8.9 | 0.9 |
| 3 0 3 | 2.3268 | 38.67 | 8 | 135.8 | 2.4 | 23.2 | 5.8 |
| 3 1 3 | 2.2448 | 40.14 | 16 | 123.9 | 3.7 | 32.1 | 20.7 |
| 3 2 2 | 2.2044 | 40.91 | 16 | 40.6 | 0.4 | 19.8 | 7.6 |
| 2 2 4 | 2.1398 | 42.20 | 8 | 704.2 | 53.6 | 104.2 | 100.0 |
| 4 0 0 | 2.1324 | 42.35 | 4 | 636.6 | 21.7 | 94.9 | 41.2 |
| 2 0 5 | 2.1109 | 42.81 | 8 | 148.3 | 2.3 | 23.4 | 4.9 |
| 4 0 1 | 2.1003 | 43.03 | 8 | 153.2 | 2.4 | 13.1 | 1.5 |
| 4 1 0 | 2.0687 | 43.72 | 8 | 106.0 | 1.1 | 26.5 | 6.1 |
| 3 2 3 | 2.0426 | 44.31 | 16 | 137.4 | 3.7 | 24.3 | 10.0 |
| 4 1 1 | 2.0394 | 44.38 | 16 | 97.9 | 1.9 | 18.7 | 5.9 |
| 3 1 4 | 2.0166 | 44.91 | 16 | 57.2 | 0.6 | 10.0 | 1.7 |
| 4 0 2 | 2.0120 | 45.02 | 8 | 87.7 | 0.7 | 11.7 | 1.1 |
| 3 3 0 | 2.0104 | 45.06 | 4 | 246.8 | 2.8 | 38.3 | 6.0 |
| 3 3 1 | 1.9835 | 45.71 | 8 | 49.6 | 0.2 | 19.5 | 3.0 |
| 1 0 6 | 1.9697 | 46.04 | 8 | 53.7 | 0.3 | 18.9 | 2.8 |
| 4 1 2 | 1.9582 | 46.33 | 16 | 60.9 | 0.6 | 18.6 | 5.4 |
| 4 2 0 | 1.9073 | 47.64 | 8 | 136.1 | 1.5 | 21.6 | 3.5 |
| 2 2 5 | 1.8918 | 48.05 | 8 | 126.2 | 1.3 | 12.6 | 1.2 |
| 4 0 3 | 1.8867 | 48.19 | 8 | 238.2 | 4.5 | 30.3 | 6.7 |
| 4 2 1 | 1.8842 | 48.26 | 16 | 292.7 | 13.7 | 47.2 | 32.6 |
| 3 2 4 | 1.8662 | 48.76 | 16 | 88.4 | 1.2 | 22.8 | 7.5 |
| 4 1 3 | 1.8422 | 49.43 | 16 | 58.1 | 0.5 | 11.7 | 1.9 |
| 2 0 6 | 1.8288 | 49.82 | 8 | 391.1 | 11.4 | 46.8 | 15.1 |
| 4 2 2 | 1.8197 | 50.09 | 16 | 307.2 | 13.9 | 35.1 | 16.9 |
| 3 1 5 | 1.8051 | 50.52 | 16 | 45.9 | 0.3 | 13.5 | 2.5 |
| 3 3 3 | 1.8007 | 50.65 | 8 | 210.9 | 3.2 | 46.1 | 14.3 |
| 2 1 6 | 1.7882 | 51.03 | 16 | 57.3 | 0.5 | 16.8 | 3.8 |
| 4 0 4 | 1.7451 | 52.39 | 8 | 391.8 | 10.2 | 59.8 | 22.8 |
| 4 2 3 | 1.7254 | 53.03 | 16 | 221.6 | 6.3 | 34.9 | 15.2 |
| 4 3 0 | 1.7059 | 53.69 | 8 | 111.2 | 0.8 | 31.8 | 6.2 |
| 1 0 7 | 1.7004 | 53.87 | 8 | 130.2 | 1.1 | 23.0 | 3.2 |
| 3 2 5 | 1.6948 | 54.07 | 16 | 51.8 | 0.3 | 13.0 | 2.0 |
| 5 0 1 | 1.6893 | 54.26 | 8 | 96.0 | 0.6 | 20.6 | 2.6 |
| 4 3 1 | 1.6893 | 54.26 | 16 | 41.8 | 0.2 | 9.6 | 1.1 |
| 5 1 0 | 1.6728 | 54.84 | 8 | 98.6 | 0.6 | 13.7 | 1.1 |
| 1 1 7 | 1.6676 | 55.02 | 8 | 187.8 | 2.1 | 41.9 | 10.3 |
| 5 1 1 | 1.6572 | 55.40 | 16 | 125.8 | 1.8 | 34.3 | 13.7 |
| 3 0 6 | 1.6491 | 55.69 | 8 | 54.4 | 0.2 | 14.7 | 1.2 |
| 4 3 2 | 1.6424 | 55.94 | 16 | 57.1 | 0.4 | 14.7 | 2.5 |
| 5 0 2 | 1.6424 | 55.94 | 8 | 23.3 | 0.0 | 19.3 | 2.1 |
| 5 1 2 | 1.6127 | 57.06 | 16 | 97.7 | 1.0 | 13.4 | 2.0 |
| 2 0 7 | 1.6073 | 57.27 | 8 | 93.2 | 0.5 | 14.1 | 1.1 |
| 4 0 5 | 1.6026 | 57.46 | 8 | 257.8 | 3.6 | 36.4 | 7.3 |
| 5 2 0 | 1.5839 | 58.20 | 8 | 22.7 | 0.0 | 16.6 | 1.5 |
| 2 1 7 | 1.5795 | 58.38 | 16 | 106.2 | 1.2 | 19.9 | 4.3 |
| 4 1 5 | 1.5750 | 58.56 | 16 | 57.7 | 0.3 | 10.1 | 1.1 |
| 4 3 3 | 1.5721 | 58.68 | 16 | 83.8 | 0.7 | 17.4 | 3.2 |
| 5 2 1 | 1.5706 | 58.74 | 16 | 86.2 | 0.8 | 19.2 | 3.9 |
| 3 3 5 | 1.5488 | 59.65 | 8 | 88.6 | 0.4 | 29.1 | 4.4 |
| 5 1 3 | 1.5460 | 59.77 | 16 | 67.6 | 0.4 | 21.3 | 4.7 |
| 3 2 6 | 1.5381 | 60.11 | 16 | 70.6 | 0.5 | 21.3 | 4.6 |
| 5 2 2 | 1.5326 | 60.34 | 16 | 63.1 | 0.4 | 14.2 | 2.1 |
| 0 0 8 | 1.5183 | 60.97 | 2 | 582.7 | 4.0 | 99.2 | 12.4 |
| 4 4 0 | 1.5078 | 61.44 | 4 | 387.6 | 3.5 | 68.4 | 11.6 |
| 2 2 7 | 1.5040 | 61.62 | 8 | 130.9 | 0.8 | 18.2 | 1.6 |
| 4 2 5 | 1.5002 | 61.79 | 16 | 154.5 | 2.2 | 27.1 | 7.2 |
| 4 4 1 | 1.4963 | 61.97 | 8 | 178.0 | 1.4 | 18.5 | 1.7 |
| 1 0 8 | 1.4948 | 62.04 | 8 | 95.0 | 0.4 | 27.4 | 3.7 |
| 5 1 4 | 1.4652 | 63.44 | 16 | 189.5 | 3.1 | 33.3 | 10.5 |
| 3 1 7 | 1.4593 | 63.72 | 16 | 99.0 | 0.8 | 27.3 | 7.0 |
| 5 3 1 | 1.4523 | 64.06 | 16 | 62.6 | 0.3 | 13.1 | 1.6 |
| 4 1 6 | 1.4469 | 64.33 | 16 | 60.1 | 0.3 | 18.0 | 3.0 |
| 2 0 8 | 1.4304 | 65.17 | 8 | 74.2 | 0.2 | 15.8 | 1.1 |
| 3 3 6 | 1.4265 | 65.37 | 8 | 101.7 | 0.4 | 17.0 | 1.3 |
| 5 3 2 | 1.4221 | 65.59 | 16 | 99.1 | 0.8 | 14.2 | 1.8 |
| 4 4 3 | 1.4130 | 66.07 | 8 | 241.1 | 2.3 | 33.6 | 5.1 |
| 6 0 1 | 1.4120 | 66.12 | 8 | 163.6 | 1.1 | 28.4 | 3.6 |
| 5 2 4 | 1.4043 | 66.53 | 16 | 107.8 | 0.9 | 33.4 | 9.9 |
| 3 2 7 | 1.3992 | 66.81 | 16 | 61.5 | 0.3 | 11.6 | 1.2 |
| 4 3 5 | 1.3961 | 66.98 | 16 | 62.7 | 0.3 | 13.3 | 1.6 |
| 6 1 1 | 1.3930 | 67.14 | 16 | 63.9 | 0.3 | 13.3 | 1.6 |
| 4 2 6 | 1.3882 | 67.41 | 16 | 232.9 | 4.1 | 29.2 | 7.4 |
| 6 0 2 | 1.3842 | 67.63 | 8 | 167.3 | 1.1 | 18.4 | 1.5 |
| 5 1 5 | 1.3777 | 67.99 | 16 | 57.4 | 0.2 | 12.2 | 1.3 |
| 5 3 3 | 1.3758 | 68.10 | 16 | 52.8 | 0.2 | 10.9 | 1.0 |
| 6 1 2 | 1.3663 | 68.64 | 16 | 52.4 | 0.2 | 14.8 | 1.9 |
| 2 2 8 | 1.3561 | 69.22 | 8 | 311.5 | 3.5 | 52.3 | 11.5 |
| 4 4 4 | 1.3505 | 69.55 | 8 | 253.8 | 2.3 | 45.6 | 8.6 |
| 6 2 0 | 1.3486 | 69.66 | 8 | 238.4 | 2.0 | 44.1 | 8.1 |

## Limits

As a test, six supercells were drawn from the harmonic phonons' own distribution of displacements, with zero-point motion. This is the rms force that the harmonic constants miss in them, as a share of the whole, at the first of 100, 300 and 600 K where it passes 40%. The test's supercell is smaller than the phonons', and has harmonic constants of its own. A large share need not shift an element's mean frequency much.

| T (K) | All atoms of S1 | Li | Ga | Pd | I |
| --- | --- | --- | --- | --- | --- |
| 300 | 35% | 54% | 33% | 33% | 33% |
| 600 | 50% | 66% | 49% | 48% | 48% |

Texture, absorption, anomalous scattering and diffuse scattering are left out. Each ordering is periodic, so lines that come only from its order would be weaker, broader or absent in a disordered sample. In S1 50% of the rms force at 600 K isn't harmonic, so its values at that temperature and above are rough. For Li in S1 54% of the rms force isn't harmonic at 300 K, so that element's motion is rough from there. No separate long-range electric term is added to the phonons, so the splitting of longitudinal from transverse optical modes is missing at Γ and rough near it.
